# Valence photoemission: Er3Bi8Sb, polymorph F1

Er3Bi8Sb is treated as an alloy, with no charges.

An X-ray ejects a valence electron from close to a nucleus, where its orbital is much as in the free atom. So the spectrum is the density of filled states, with each element's s, p, d and f parts weighted by that atomic shell's cross-section: I(E) = Σ (σ/s) × D(E), with s the share that is explained below. The weights fall at different rates as the photons harden, so two photon energies tell the orbitals apart.

The states are from r²SCAN, at a cutoff of 500 eV, on the structure that r²SCAN+rVV10 relaxed, and are repeated in LAK, a meta-GGA of another design, for an error bar. Their energies are Kohn–Sham levels, which put localised bands at too small a binding energy. Spin–orbit splitting, satellites, lifetimes and the angle of emission are left out. Spectra are broadened to 0.6 eV at half height.

A cross-section is for a whole electron, while D(E) counts only the part of each state that lies inside the atoms' spheres. So each cross-section is divided by the share of the free atom's orbital that lies inside the same sphere. That is rough where the share is small, as for a cation's empty outer shells.

Nothing bound by more than 34 eV is shown. The line of Er 4f is missing too, since that shell is frozen, though it would lie among these bands and could be the tallest.

Ordering of polymorph F1: F1-1, Cm, 24 atoms, standing for orderings with 81% of the polymorph's weight at 300 K. Taken as metals: Er3Bi8Sb, Er3Bi2Sb, Bi. The 4f shell of Er is frozen in the core, without spin.

For reference, Er3Bi2Sb and Bi are relaxed in the same way and put through the same calculation. They made up the lowest mixture of competing phases at 0 K in the learned potential of the structure search. DFT may favour another mixture, so a sample that split could hold other phases, with other spectra.

The cross-sections are calculated for free atoms in their ground configurations, in the Hartree–Fock–Slater model, without relativity. For each electron of a shell l they are σ = (4π²αω/3)[l R(l − 1)² + (l + 1) R(l + 1)²]/(2l + 1), with R the radial dipole integral to the continuum. Each orbital is given the cross-section of the element's outermost shell of that kind. Where the filled s or p shell beneath is in the valence too, states within 6 eV of that deep band's peak are given the deep shell's cross-section instead. A d or f part with no such shell in the valence is mostly the neighbours' tails, and gets no weight.

| Shell | Level in the free atom (eV) | Barns per electron at 1.5 keV | Barns per electron at 6 keV | Radius set for the sphere (Å) | Share inside it |
| --- | --- | --- | --- | --- | --- |
| Sb 5s | -14.9 | 737 | 50.7 | 1.39 | 0.737 |
| Sb 5p | -7.3 | 516 | 23.3 | 1.39 | 0.503 |
| Sb 4d | -43.0 | 4230 | 58.2 | 1.39 | 0.998 |
| Er 6s | -5.1 | 170 | 12.6 | 1.45 | 0.146 |
| Er 6p | -2.9 | 71.7 | 4.4 | 1.45 | 0.0349 |
| Er 5p | -29.9 | 1940 | 119 | 1.45 | 0.973 |
| Er 5d | -4.1 | 707 | 18.3 | 1.45 | 0.619 |
| Bi 6s | -14.2 | 660 | 51.4 | 1.45 | 0.723 |
| Bi 6p | -7.0 | 434 | 31.8 | 1.45 | 0.48 |
| Bi 5d | -37.7 | 4270 | 174 | 1.45 | 0.995 |

## Er3Bi8Sb, polymorph F1, ordering F1-1

In r²SCAN, on a 9×4×3 mesh, the Fermi level is at 3.7125 eV. The settings and the last cycles are below, and then, as a sample of VASP's projections, those of the highest filled band at the first k-point. The atoms are 2 Sb, 6 Er, 16 Bi, in that order.

```
ENCUT = 500
ISMEAR = 0
SIGMA = 0.1
METAGGA = R2SCAN
LORBIT = 1
RWIGS = 1.39 1.45 1.45

       N       E                     dE             d eps       ncg     rms          rms(c)
DAV:   9    -0.120032855640E+04   -0.37839E-04   -0.39851E-04 23896   0.174E-01    0.146E-02
DAV:  10    -0.120032856991E+04   -0.13512E-04   -0.15488E-04 16592   0.104E-01
   1 F= -.12003286E+04 E0= -.12003173E+04  d E =-.224739E-01

band   176 # energy    3.68727470 # occ.  1.27818934
ion      s     py     pz     px    dxy    dyz    dz2    dxz  x2-y2  fy3x2   fxyz   fyz2    fz3   fxz2   fzx2    fx3    tot
    1  0.002  0.000  0.000  0.000  0.000  0.000  0.000  0.000  0.000  0.000  0.000  0.000  0.000  0.000  0.000  0.000  0.003
    2  0.004  0.000  0.012  0.005  0.000  0.000  0.001  0.000  0.001  0.000  0.000  0.000  0.000  0.000  0.000  0.000  0.022
    3  0.001  0.000  0.000  0.002  0.000  0.000  0.004  0.002  0.000  0.000  0.000  0.000  0.000  0.000  0.000  0.001  0.009
    4  0.000  0.000  0.000  0.000  0.000  0.000  0.000  0.000  0.000  0.000  0.000  0.000  0.000  0.000  0.000  0.000  0.001
    5  0.001  0.000  0.001  0.000  0.000  0.000  0.004  0.027  0.002  0.000  0.000  0.000  0.000  0.000  0.000  0.000  0.035
    6  0.000  0.000  0.000  0.000  0.000  0.000  0.001  0.001  0.011  0.000  0.000  0.000  0.000  0.000  0.000  0.000  0.014
    7  0.000  0.000  0.000  0.000  0.000  0.000  0.003  0.006  0.010  0.000  0.000  0.000  0.000  0.000  0.000  0.000  0.020
    8  0.000  0.000  0.000  0.001  0.000  0.000  0.001  0.001  0.000  0.000  0.000  0.000  0.000  0.000  0.000  0.000  0.004
    9  0.000  0.000  0.000  0.000  0.000  0.000  0.000  0.001  0.000  0.000  0.000  0.000  0.000  0.000  0.000  0.000  0.002
   10  0.001  0.000  0.003  0.026  0.000  0.000  0.000  0.000  0.001  0.000  0.000  0.000  0.000  0.000  0.000  0.000  0.031
   11  0.000  0.000  0.002  0.012  0.000  0.000  0.000  0.001  0.000  0.000  0.000  0.000  0.000  0.000  0.000  0.000  0.016
   12  0.002  0.000  0.037  0.033  0.000  0.000  0.000  0.000  0.002  0.000  0.000  0.000  0.000  0.000  0.000  0.000  0.074
   13  0.002  0.000  0.000  0.001  0.000  0.000  0.000  0.000  0.001  0.000  0.000  0.000  0.000  0.000  0.000  0.000  0.003
   14  0.000  0.000  0.014  0.005  0.000  0.000  0.000  0.000  0.000  0.000  0.000  0.000  0.000  0.000  0.000  0.000  0.020
   15  0.000  0.000  0.030  0.005  0.000  0.000  0.000  0.000  0.000  0.000  0.000  0.000  0.000  0.000  0.000  0.000  0.036
   16  0.004  0.000  0.045  0.014  0.000  0.000  0.000  0.000  0.000  0.000  0.000  0.000  0.000  0.000  0.000  0.000  0.064
   17  0.001  0.000  0.040  0.000  0.000  0.000  0.001  0.001  0.001  0.000  0.000  0.000  0.000  0.000  0.000  0.000  0.044
   18  0.000  0.000  0.024  0.002  0.000  0.000  0.000  0.000  0.000  0.000  0.000  0.000  0.000  0.000  0.000  0.000  0.027
   19  0.001  0.000  0.006  0.000  0.000  0.000  0.000  0.000  0.000  0.000  0.000  0.000  0.000  0.000  0.000  0.000  0.009
   20  0.001  0.000  0.007  0.001  0.000  0.000  0.000  0.000  0.000  0.000  0.000  0.000  0.000  0.000  0.000  0.000  0.010
   21  0.005  0.000  0.006  0.003  0.000  0.000  0.000  0.000  0.000  0.000  0.000  0.000  0.000  0.000  0.000  0.000  0.015
   22  0.018  0.000  0.023  0.000  0.000  0.000  0.000  0.000  0.002  0.000  0.000  0.000  0.000  0.000  0.000  0.000  0.043
   23  0.001  0.000  0.000  0.027  0.000  0.000  0.000  0.001  0.000  0.000  0.000  0.000  0.000  0.000  0.000  0.000  0.029
   24  0.000  0.000  0.004  0.000  0.000  0.000  0.000  0.000  0.000  0.000  0.000  0.000  0.000  0.000  0.000  0.000  0.005
tot    0.047  0.000  0.255  0.138  0.000  0.000  0.014  0.043  0.032  0.000  0.000  0.000  0.002  0.001  0.001  0.002  0.534
```

In LAK, on a 9×4×3 mesh, the Fermi level is at 4.0627 eV. The settings and the last cycles are below, and then, as a sample of VASP's projections, those of the highest filled band at the first k-point. The atoms are 2 Sb, 6 Er, 16 Bi, in that order.

```
ENCUT = 500
ISMEAR = 0
SIGMA = 0.1
METAGGA = LAK
LORBIT = 1
RWIGS = 1.39 1.45 1.45

       N       E                     dE             d eps       ncg     rms          rms(c)
DAV:   9     0.123078111345E+04   -0.23537E-03   -0.10934E-03 35592   0.243E-01    0.211E-02
DAV:  10     0.123078111295E+04   -0.49896E-06   -0.18922E-04 17536   0.102E-01
   1 F= 0.12307811E+04 E0= 0.12307922E+04  d E =-.221918E-01

band   176 # energy    4.00565760 # occ.  1.58042632
ion      s     py     pz     px    dxy    dyz    dz2    dxz  x2-y2  fy3x2   fxyz   fyz2    fz3   fxz2   fzx2    fx3    tot
    1  0.002  0.000  0.000  0.000  0.000  0.000  0.000  0.000  0.000  0.000  0.000  0.000  0.000  0.000  0.000  0.000  0.003
    2  0.004  0.000  0.011  0.005  0.000  0.000  0.001  0.001  0.001  0.000  0.000  0.000  0.000  0.000  0.000  0.000  0.022
    3  0.000  0.000  0.000  0.001  0.000  0.000  0.003  0.002  0.001  0.000  0.000  0.000  0.000  0.000  0.000  0.001  0.009
    4  0.000  0.000  0.000  0.000  0.000  0.000  0.000  0.001  0.000  0.000  0.000  0.000  0.000  0.000  0.000  0.000  0.002
    5  0.001  0.000  0.001  0.000  0.000  0.000  0.004  0.028  0.003  0.000  0.000  0.000  0.000  0.000  0.000  0.000  0.037
    6  0.000  0.000  0.000  0.000  0.000  0.000  0.001  0.001  0.014  0.000  0.000  0.000  0.000  0.000  0.000  0.000  0.017
    7  0.000  0.000  0.000  0.000  0.000  0.000  0.003  0.005  0.011  0.000  0.000  0.000  0.000  0.000  0.000  0.000  0.019
    8  0.000  0.000  0.000  0.001  0.000  0.000  0.001  0.001  0.000  0.000  0.000  0.000  0.000  0.000  0.000  0.000  0.004
    9  0.001  0.000  0.000  0.001  0.000  0.000  0.000  0.001  0.000  0.000  0.000  0.000  0.000  0.000  0.000  0.000  0.003
   10  0.001  0.000  0.003  0.026  0.000  0.000  0.000  0.000  0.001  0.000  0.000  0.000  0.000  0.000  0.000  0.000  0.031
   11  0.000  0.000  0.001  0.012  0.000  0.000  0.000  0.001  0.000  0.000  0.000  0.000  0.000  0.000  0.000  0.000  0.016
   12  0.003  0.000  0.032  0.031  0.000  0.000  0.000  0.000  0.002  0.000  0.000  0.000  0.000  0.000  0.000  0.000  0.069
   13  0.002  0.000  0.000  0.001  0.000  0.000  0.000  0.000  0.001  0.000  0.000  0.000  0.000  0.000  0.000  0.000  0.004
   14  0.001  0.000  0.013  0.004  0.000  0.000  0.000  0.000  0.000  0.000  0.000  0.000  0.000  0.000  0.000  0.000  0.018
   15  0.000  0.000  0.031  0.005  0.000  0.000  0.000  0.000  0.000  0.000  0.000  0.000  0.000  0.000  0.000  0.000  0.037
   16  0.005  0.000  0.038  0.012  0.000  0.000  0.000  0.000  0.001  0.000  0.000  0.000  0.000  0.000  0.000  0.000  0.056
   17  0.001  0.000  0.045  0.001  0.000  0.000  0.001  0.001  0.001  0.000  0.000  0.000  0.000  0.000  0.000  0.000  0.049
   18  0.000  0.000  0.025  0.001  0.000  0.000  0.000  0.000  0.000  0.000  0.000  0.000  0.000  0.000  0.000  0.000  0.027
   19  0.001  0.000  0.006  0.001  0.000  0.000  0.000  0.000  0.000  0.000  0.000  0.000  0.000  0.000  0.000  0.000  0.008
   20  0.002  0.000  0.005  0.001  0.000  0.000  0.000  0.000  0.000  0.000  0.000  0.000  0.000  0.000  0.000  0.000  0.009
   21  0.006  0.000  0.006  0.003  0.000  0.000  0.000  0.000  0.000  0.000  0.000  0.000  0.000  0.000  0.000  0.000  0.015
   22  0.015  0.000  0.027  0.000  0.000  0.000  0.000  0.000  0.001  0.000  0.000  0.000  0.000  0.000  0.000  0.000  0.044
   23  0.001  0.000  0.000  0.026  0.000  0.000  0.000  0.000  0.000  0.000  0.000  0.000  0.000  0.000  0.000  0.000  0.028
   24  0.000  0.000  0.005  0.000  0.000  0.000  0.000  0.000  0.000  0.000  0.000  0.000  0.000  0.000  0.000  0.000  0.005
tot    0.046  0.000  0.251  0.133  0.000  0.000  0.015  0.043  0.037  0.000  0.000  0.000  0.002  0.001  0.001  0.002  0.531
```

The filled states of r²SCAN, per eV and atom, summed from VASP's projections with a Gaussian of standard deviation 0.15 eV, and the two spectra in barns per eV and atom, are below. Rows with next to no filled states are left out.

| Binding energy (eV) | Sb s | Sb p | Sb d | Er s | Er p | Er d | Bi s | Bi p | Bi d | At 1.5 keV | At 6 keV |
| --- | --- | --- | --- | --- | --- | --- | --- | --- | --- | --- | --- |
| -0.4 | 0.000 | 0.000 | 0.000 | 0.000 | 0.000 | 0.000 | 0.000 | 0.000 | 0.000 | 8.49 | 0.488 |
| -0.2 | 0.000 | 0.001 | 0.000 | 0.000 | 0.000 | 0.002 | 0.001 | 0.007 | 0.000 | 34.6 | 1.98 |
| 0.0 | 0.000 | 0.006 | 0.000 | 0.000 | 0.001 | 0.011 | 0.004 | 0.039 | 0.002 | 95.1 | 5.43 |
| 0.2 | 0.000 | 0.017 | 0.001 | 0.001 | 0.002 | 0.032 | 0.009 | 0.109 | 0.005 | 183 | 10.4 |
| 0.4 | 0.000 | 0.026 | 0.001 | 0.001 | 0.003 | 0.050 | 0.013 | 0.167 | 0.008 | 262 | 14.9 |
| 0.6 | 0.000 | 0.028 | 0.001 | 0.002 | 0.004 | 0.055 | 0.013 | 0.179 | 0.009 | 307 | 17.4 |
| 0.8 | 0.000 | 0.033 | 0.001 | 0.002 | 0.004 | 0.059 | 0.014 | 0.181 | 0.008 | 330 | 18.6 |
| 1.0 | 0.001 | 0.037 | 0.001 | 0.002 | 0.005 | 0.064 | 0.014 | 0.190 | 0.009 | 349 | 19.6 |
| 1.2 | 0.001 | 0.040 | 0.001 | 0.002 | 0.006 | 0.068 | 0.014 | 0.203 | 0.009 | 365 | 20.5 |
| 1.4 | 0.001 | 0.045 | 0.001 | 0.002 | 0.006 | 0.068 | 0.015 | 0.205 | 0.008 | 376 | 21.2 |
| 1.6 | 0.001 | 0.049 | 0.001 | 0.003 | 0.007 | 0.067 | 0.014 | 0.203 | 0.008 | 384 | 21.8 |
| 1.8 | 0.001 | 0.050 | 0.001 | 0.003 | 0.008 | 0.064 | 0.014 | 0.222 | 0.008 | 392 | 22.6 |
| 2.0 | 0.001 | 0.048 | 0.001 | 0.004 | 0.010 | 0.057 | 0.015 | 0.242 | 0.008 | 392 | 23.1 |
| 2.2 | 0.001 | 0.039 | 0.001 | 0.004 | 0.010 | 0.045 | 0.015 | 0.240 | 0.007 | 374 | 22.5 |
| 2.4 | 0.001 | 0.029 | 0.001 | 0.004 | 0.009 | 0.034 | 0.015 | 0.224 | 0.006 | 345 | 21.3 |
| 2.6 | 0.001 | 0.025 | 0.001 | 0.005 | 0.009 | 0.027 | 0.015 | 0.214 | 0.006 | 321 | 20.1 |
| 2.8 | 0.002 | 0.024 | 0.001 | 0.006 | 0.008 | 0.023 | 0.014 | 0.206 | 0.005 | 304 | 19.3 |
| 3.0 | 0.002 | 0.023 | 0.001 | 0.006 | 0.008 | 0.021 | 0.015 | 0.207 | 0.005 | 292 | 18.7 |
| 3.2 | 0.002 | 0.021 | 0.000 | 0.007 | 0.007 | 0.018 | 0.014 | 0.198 | 0.004 | 278 | 17.9 |
| 3.4 | 0.001 | 0.019 | 0.000 | 0.007 | 0.006 | 0.015 | 0.013 | 0.188 | 0.004 | 261 | 17 |
| 3.6 | 0.001 | 0.018 | 0.000 | 0.007 | 0.006 | 0.014 | 0.011 | 0.181 | 0.004 | 244 | 15.9 |
| 3.8 | 0.002 | 0.017 | 0.000 | 0.007 | 0.005 | 0.012 | 0.010 | 0.166 | 0.003 | 226 | 14.8 |
| 4.0 | 0.002 | 0.017 | 0.000 | 0.008 | 0.004 | 0.011 | 0.008 | 0.148 | 0.003 | 213 | 13.9 |
| 4.2 | 0.002 | 0.019 | 0.000 | 0.011 | 0.004 | 0.010 | 0.008 | 0.146 | 0.002 | 209 | 13.8 |
| 4.4 | 0.003 | 0.025 | 0.000 | 0.017 | 0.004 | 0.010 | 0.009 | 0.154 | 0.002 | 204 | 13.4 |
| 4.6 | 0.002 | 0.020 | 0.000 | 0.016 | 0.003 | 0.009 | 0.007 | 0.136 | 0.002 | 174 | 11.5 |
| 4.8 | 0.001 | 0.008 | 0.000 | 0.010 | 0.001 | 0.005 | 0.004 | 0.088 | 0.001 | 118 | 7.89 |
| 5.0 | 0.000 | 0.002 | 0.000 | 0.004 | 0.000 | 0.002 | 0.001 | 0.034 | 0.000 | 61.7 | 4.18 |
| 5.2 | 0.000 | 0.000 | 0.000 | 0.001 | 0.000 | 0.001 | 0.000 | 0.013 | 0.000 | 25.8 | 1.76 |
| 5.4 | 0.000 | 0.000 | 0.000 | 0.000 | 0.000 | 0.000 | 0.000 | 0.005 | 0.000 | 9.15 | 0.635 |
| 5.6 | 0.000 | 0.000 | 0.000 | 0.000 | 0.000 | 0.000 | 0.000 | 0.001 | 0.000 | 2.66 | 0.186 |
| 8.4 | 0.001 | 0.000 | 0.000 | 0.000 | 0.000 | 0.000 | 0.000 | 0.000 | 0.000 | 16.3 | 1.14 |
| 8.6 | 0.015 | 0.000 | 0.000 | 0.000 | 0.000 | 0.000 | 0.009 | 0.000 | 0.000 | 61.3 | 4.29 |
| 8.8 | 0.094 | 0.000 | 0.000 | 0.001 | 0.002 | 0.003 | 0.045 | 0.002 | 0.000 | 137 | 9.58 |
| 9.0 | 0.170 | 0.000 | 0.000 | 0.002 | 0.003 | 0.005 | 0.072 | 0.004 | 0.001 | 191 | 13.4 |
| 9.2 | 0.100 | 0.000 | 0.000 | 0.001 | 0.002 | 0.004 | 0.084 | 0.003 | 0.001 | 183 | 13.1 |
| 9.4 | 0.018 | 0.000 | 0.000 | 0.000 | 0.001 | 0.001 | 0.104 | 0.002 | 0.000 | 153 | 11.3 |
| 9.6 | 0.003 | 0.000 | 0.000 | 0.000 | 0.000 | 0.001 | 0.137 | 0.003 | 0.000 | 153 | 11.6 |
| 9.8 | 0.004 | 0.000 | 0.000 | 0.000 | 0.001 | 0.001 | 0.181 | 0.004 | 0.001 | 189 | 14.4 |
| 10.0 | 0.009 | 0.000 | 0.000 | 0.000 | 0.001 | 0.001 | 0.243 | 0.006 | 0.001 | 243 | 18.6 |
| 10.2 | 0.014 | 0.000 | 0.000 | 0.001 | 0.001 | 0.002 | 0.303 | 0.007 | 0.001 | 297 | 22.6 |
| 10.4 | 0.013 | 0.000 | 0.000 | 0.001 | 0.001 | 0.002 | 0.352 | 0.008 | 0.002 | 329 | 25.1 |
| 10.6 | 0.010 | 0.000 | 0.000 | 0.001 | 0.001 | 0.002 | 0.337 | 0.007 | 0.002 | 327 | 24.9 |
| 10.8 | 0.006 | 0.000 | 0.000 | 0.001 | 0.001 | 0.002 | 0.311 | 0.006 | 0.002 | 298 | 22.7 |
| 11.0 | 0.002 | 0.000 | 0.000 | 0.001 | 0.001 | 0.002 | 0.257 | 0.005 | 0.001 | 253 | 19.3 |
| 11.2 | 0.001 | 0.000 | 0.000 | 0.000 | 0.001 | 0.001 | 0.196 | 0.004 | 0.001 | 215 | 16.4 |
| 11.4 | 0.001 | 0.000 | 0.000 | 0.000 | 0.001 | 0.001 | 0.191 | 0.004 | 0.001 | 203 | 15.5 |
| 11.6 | 0.001 | 0.000 | 0.000 | 0.001 | 0.002 | 0.001 | 0.217 | 0.005 | 0.001 | 213 | 16.3 |
| 11.8 | 0.001 | 0.000 | 0.000 | 0.001 | 0.002 | 0.001 | 0.237 | 0.006 | 0.001 | 227 | 17.4 |
| 12.0 | 0.002 | 0.000 | 0.000 | 0.001 | 0.002 | 0.001 | 0.247 | 0.006 | 0.001 | 231 | 17.7 |
| 12.2 | 0.002 | 0.000 | 0.000 | 0.001 | 0.002 | 0.001 | 0.228 | 0.005 | 0.001 | 217 | 16.7 |
| 12.4 | 0.002 | 0.000 | 0.000 | 0.001 | 0.002 | 0.000 | 0.194 | 0.004 | 0.001 | 194 | 14.9 |
| 12.6 | 0.002 | 0.000 | 0.000 | 0.001 | 0.001 | 0.000 | 0.176 | 0.003 | 0.000 | 167 | 12.9 |
| 12.8 | 0.001 | 0.000 | 0.000 | 0.001 | 0.001 | 0.000 | 0.142 | 0.002 | 0.000 | 138 | 10.6 |
| 13.0 | 0.001 | 0.000 | 0.000 | 0.001 | 0.001 | 0.000 | 0.112 | 0.002 | 0.000 | 106 | 8.18 |
| 13.2 | 0.000 | 0.000 | 0.000 | 0.001 | 0.000 | 0.000 | 0.076 | 0.001 | 0.000 | 72.4 | 5.6 |
| 13.4 | 0.000 | 0.000 | 0.000 | 0.000 | 0.000 | 0.000 | 0.039 | 0.000 | 0.000 | 40.7 | 3.15 |
| 13.6 | 0.000 | 0.000 | 0.000 | 0.000 | 0.000 | 0.000 | 0.008 | 0.000 | 0.000 | 16.9 | 1.31 |
| 22.6 | 0.000 | 0.000 | 0.000 | 0.000 | 0.000 | 0.000 | 0.000 | 0.000 | 0.051 | 2950 | 120 |
| 22.8 | 0.000 | 0.000 | 0.000 | 0.000 | 0.001 | 0.000 | 0.000 | 0.000 | 1.138 | 10500 | 428 |
| 23.0 | 0.000 | 0.000 | 0.000 | 0.000 | 0.006 | 0.000 | 0.000 | 0.000 | 5.717 | 22900 | 933 |
| 23.2 | 0.000 | 0.000 | 0.000 | 0.000 | 0.010 | 0.000 | 0.001 | 0.000 | 9.610 | 31900 | 1300 |
| 23.4 | 0.000 | 0.000 | 0.000 | 0.000 | 0.006 | 0.000 | 0.001 | 0.000 | 8.314 | 30100 | 1220 |
| 23.6 | 0.000 | 0.000 | 0.000 | 0.000 | 0.001 | 0.000 | 0.000 | 0.000 | 3.961 | 20700 | 842 |
| 23.8 | 0.000 | 0.000 | 0.000 | 0.000 | 0.000 | 0.000 | 0.000 | 0.000 | 2.496 | 11800 | 481 |
| 24.0 | 0.000 | 0.000 | 0.000 | 0.000 | 0.000 | 0.000 | 0.000 | 0.000 | 1.129 | 5800 | 236 |
| 24.2 | 0.000 | 0.000 | 0.000 | 0.000 | 0.000 | 0.000 | 0.000 | 0.000 | 0.110 | 2090 | 85.1 |
| 24.4 | 0.000 | 0.000 | 0.000 | 0.000 | 0.000 | 0.000 | 0.000 | 0.000 | 0.002 | 465 | 19 |
| 25.4 | 0.000 | 0.000 | 0.000 | 0.000 | 0.001 | 0.000 | 0.000 | 0.000 | 0.000 | 128 | 7.8 |
| 25.6 | 0.000 | 0.000 | 0.000 | 0.000 | 0.052 | 0.000 | 0.000 | 0.000 | 0.000 | 620 | 37.9 |
| 25.8 | 0.000 | 0.000 | 0.001 | 0.000 | 0.670 | 0.000 | 0.000 | 0.000 | 0.002 | 1760 | 108 |
| 26.0 | 0.000 | 0.000 | 0.003 | 0.000 | 1.933 | 0.000 | 0.000 | 0.000 | 0.005 | 3100 | 190 |
| 26.2 | 0.000 | 0.000 | 0.002 | 0.000 | 2.179 | 0.000 | 0.001 | 0.000 | 0.006 | 3600 | 220 |
| 26.4 | 0.000 | 0.000 | 0.000 | 0.000 | 1.685 | 0.000 | 0.001 | 0.000 | 0.005 | 2890 | 177 |
| 26.6 | 0.000 | 0.000 | 0.000 | 0.000 | 0.584 | 0.000 | 0.000 | 0.000 | 0.002 | 1570 | 96.4 |
| 26.8 | 0.000 | 0.000 | 0.000 | 0.000 | 0.049 | 0.000 | 0.000 | 0.000 | 0.000 | 544 | 33.4 |
| 27.0 | 0.000 | 0.000 | 0.000 | 0.000 | 0.001 | 0.000 | 0.000 | 0.000 | 0.000 | 112 | 6.9 |
| 28.4 | 0.000 | 0.000 | 0.022 | 0.000 | 0.000 | 0.000 | 0.000 | 0.000 | 0.000 | 1060 | 14.6 |
| 28.6 | 0.000 | 0.000 | 0.486 | 0.000 | 0.001 | 0.000 | 0.000 | 0.000 | 0.000 | 3200 | 44.2 |
| 28.8 | 0.000 | 0.000 | 1.972 | 0.000 | 0.002 | 0.000 | 0.000 | 0.000 | 0.000 | 5260 | 72.7 |
| 29.0 | 0.000 | 0.000 | 1.439 | 0.000 | 0.002 | 0.000 | 0.000 | 0.000 | 0.000 | 4710 | 65 |
| 29.2 | 0.000 | 0.000 | 0.188 | 0.000 | 0.000 | 0.000 | 0.000 | 0.000 | 0.000 | 2290 | 31.6 |
| 29.4 | 0.000 | 0.000 | 0.004 | 0.000 | 0.000 | 0.000 | 0.000 | 0.000 | 0.000 | 606 | 8.36 |

The peaks at 1.5 keV are below. A peak's place in LAK is the energy that has the same share of the electrons above it.

| Phase | Binding energy (eV) | In LAK (eV) | Height (b/eV per atom) | Made of |
| --- | --- | --- | --- | --- |
| F1-1 | 1.9 ± <0.1 | 1.9 | 394 | Bi p 52%, Er d 17%, Sb p 12% |
| F1-1 | 9.1 ± 0.1 | 9.2 | 194 | Sb s 56%, Bi s 36% |
| F1-1 | 10.5 ± 0.2 | 10.7 | 332 | Bi s 91% |
| F1-1 | 11.9 ± 0.3 | 12.2 | 231 | Bi s 93% |
| F1-1 | 23.3 ± 0.3 | 23.6 | 32400 | Bi d 100% |
| F1-1 | 26.2 ± <0.1 | 26.2 | 3600 | Er p 99% |
| F1-1 | 28.9 ± 0.5 | 29.4 | 5370 | Sb d 100% |

## Er3Bi2Sb, a competing phase

In r²SCAN, on a 10×10×4 mesh, the Fermi level is at 3.8182 eV. The settings and the last cycles are below, and then, as a sample of VASP's projections, those of the highest filled band at the first k-point. The atoms are 1 Sb, 3 Er, 2 Bi, in that order.

```
ENCUT = 500
ISMEAR = 0
SIGMA = 0.1
METAGGA = R2SCAN
LORBIT = 1
RWIGS = 1.39 1.45 1.45

       N       E                     dE             d eps       ncg     rms          rms(c)
DAV:   7    -0.251101659125E+03   -0.56941E-05   -0.11269E-04  6003   0.127E-01    0.806E-03
DAV:   8    -0.251101659465E+03   -0.33918E-06   -0.41316E-05  4520   0.602E-02
   1 F= -.25110166E+03 E0= -.25109932E+03  d E =-.468007E-02

band    35 # energy    2.17043704 # occ.  2.00000000
ion      s     py     pz     px    dxy    dyz    dz2    dxz  x2-y2  fy3x2   fxyz   fyz2    fz3   fxz2   fzx2    fx3    tot
    1  0.000  0.000  0.000  0.000  0.000  0.001  0.000  0.001  0.000  0.000  0.000  0.000  0.000  0.000  0.000  0.000  0.002
    2  0.000  0.000  0.000  0.000  0.047  0.025  0.000  0.020  0.058  0.000  0.000  0.000  0.000  0.000  0.000  0.000  0.151
    3  0.000  0.000  0.000  0.000  0.012  0.006  0.000  0.005  0.015  0.000  0.000  0.000  0.000  0.000  0.000  0.000  0.040
    4  0.000  0.000  0.000  0.000  0.012  0.006  0.000  0.005  0.015  0.000  0.000  0.000  0.000  0.000  0.000  0.000  0.040
    5  0.000  0.087  0.000  0.070  0.000  0.000  0.000  0.000  0.000  0.000  0.000  0.001  0.000  0.001  0.000  0.000  0.158
    6  0.000  0.087  0.000  0.070  0.000  0.000  0.000  0.000  0.000  0.000  0.000  0.001  0.000  0.001  0.000  0.000  0.158
tot    0.000  0.174  0.000  0.140  0.071  0.040  0.000  0.032  0.088  0.000  0.001  0.001  0.000  0.001  0.001  0.000  0.549
```

In LAK, on a 10×10×4 mesh, the Fermi level is at 4.1191 eV. The settings and the last cycles are below, and then, as a sample of VASP's projections, those of the highest filled band at the first k-point. The atoms are 1 Sb, 3 Er, 2 Bi, in that order.

```
ENCUT = 500
ISMEAR = 0
SIGMA = 0.1
METAGGA = LAK
LORBIT = 1
RWIGS = 1.39 1.45 1.45

       N       E                     dE             d eps       ncg     rms          rms(c)
DAV:  10     0.291288934777E+03    0.12221E-04   -0.95778E-06  4555   0.508E-02    0.103E-03
DAV:  11     0.291288932905E+03   -0.18713E-05   -0.34378E-06  4129   0.390E-02
   1 F= 0.29128893E+03 E0= 0.29129135E+03  d E =-.483110E-02

band    35 # energy    2.50609303 # occ.  2.00000000
ion      s     py     pz     px    dxy    dyz    dz2    dxz  x2-y2  fy3x2   fxyz   fyz2    fz3   fxz2   fzx2    fx3    tot
    1  0.000  0.000  0.000  0.000  0.000  0.002  0.000  0.000  0.000  0.000  0.000  0.000  0.000  0.000  0.000  0.000  0.002
    2  0.000  0.000  0.000  0.000  0.013  0.039  0.000  0.005  0.094  0.000  0.000  0.000  0.000  0.000  0.000  0.000  0.152
    3  0.000  0.001  0.000  0.000  0.003  0.010  0.000  0.001  0.024  0.000  0.000  0.000  0.000  0.000  0.001  0.000  0.040
    4  0.000  0.001  0.000  0.000  0.003  0.010  0.000  0.001  0.024  0.000  0.000  0.000  0.000  0.000  0.001  0.000  0.040
    5  0.000  0.135  0.000  0.019  0.000  0.000  0.000  0.000  0.000  0.000  0.000  0.001  0.000  0.000  0.000  0.000  0.155
    6  0.000  0.135  0.000  0.019  0.000  0.000  0.000  0.000  0.000  0.000  0.000  0.001  0.000  0.000  0.000  0.000  0.155
tot    0.000  0.271  0.000  0.038  0.020  0.063  0.000  0.009  0.142  0.000  0.000  0.002  0.000  0.000  0.001  0.000  0.546
```

The filled states of r²SCAN, per eV and atom, summed from VASP's projections with a Gaussian of standard deviation 0.15 eV, and the two spectra in barns per eV and atom, are below. Rows with next to no filled states are left out.

| Binding energy (eV) | Sb s | Sb p | Sb d | Er s | Er p | Er d | Bi s | Bi p | Bi d | At 1.5 keV | At 6 keV |
| --- | --- | --- | --- | --- | --- | --- | --- | --- | --- | --- | --- |
| -0.4 | 0.000 | 0.000 | 0.000 | 0.000 | 0.000 | 0.000 | 0.000 | 0.000 | 0.000 | 4.73 | 0.208 |
| -0.2 | 0.000 | 0.001 | 0.000 | 0.000 | 0.000 | 0.003 | 0.000 | 0.003 | 0.000 | 14.7 | 0.65 |
| 0.0 | 0.000 | 0.004 | 0.000 | 0.000 | 0.001 | 0.011 | 0.000 | 0.010 | 0.001 | 30 | 1.34 |
| 0.2 | 0.000 | 0.005 | 0.001 | 0.000 | 0.001 | 0.015 | 0.000 | 0.013 | 0.001 | 48.3 | 2.24 |
| 0.4 | 0.000 | 0.008 | 0.001 | 0.000 | 0.002 | 0.019 | 0.000 | 0.026 | 0.001 | 73.9 | 3.62 |
| 0.6 | 0.000 | 0.016 | 0.001 | 0.000 | 0.003 | 0.029 | 0.000 | 0.049 | 0.001 | 111 | 5.65 |
| 0.8 | 0.000 | 0.022 | 0.001 | 0.000 | 0.005 | 0.037 | 0.000 | 0.067 | 0.001 | 161 | 8.43 |
| 1.0 | 0.000 | 0.034 | 0.001 | 0.001 | 0.010 | 0.050 | 0.001 | 0.107 | 0.002 | 231 | 12.2 |
| 1.2 | 0.000 | 0.048 | 0.001 | 0.001 | 0.014 | 0.074 | 0.001 | 0.149 | 0.002 | 319 | 16.8 |
| 1.4 | 0.001 | 0.062 | 0.001 | 0.002 | 0.016 | 0.106 | 0.001 | 0.189 | 0.003 | 428 | 22.4 |
| 1.6 | 0.001 | 0.072 | 0.002 | 0.004 | 0.020 | 0.148 | 0.001 | 0.256 | 0.003 | 564 | 29 |
| 1.8 | 0.001 | 0.119 | 0.002 | 0.006 | 0.024 | 0.213 | 0.002 | 0.323 | 0.004 | 701 | 35.4 |
| 2.0 | 0.001 | 0.198 | 0.002 | 0.007 | 0.024 | 0.269 | 0.002 | 0.325 | 0.003 | 754 | 37.3 |
| 2.2 | 0.001 | 0.174 | 0.001 | 0.007 | 0.024 | 0.199 | 0.002 | 0.236 | 0.003 | 667 | 32.9 |
| 2.4 | 0.001 | 0.111 | 0.001 | 0.007 | 0.025 | 0.109 | 0.001 | 0.167 | 0.003 | 510 | 25.7 |
| 2.6 | 0.001 | 0.086 | 0.001 | 0.008 | 0.024 | 0.067 | 0.002 | 0.133 | 0.003 | 373 | 19.5 |
| 2.8 | 0.002 | 0.064 | 0.001 | 0.009 | 0.018 | 0.040 | 0.004 | 0.094 | 0.002 | 272 | 14.7 |
| 3.0 | 0.002 | 0.037 | 0.000 | 0.008 | 0.011 | 0.022 | 0.004 | 0.064 | 0.001 | 212 | 11.9 |
| 3.2 | 0.003 | 0.038 | 0.000 | 0.011 | 0.012 | 0.020 | 0.004 | 0.073 | 0.001 | 216 | 12.5 |
| 3.4 | 0.003 | 0.060 | 0.000 | 0.021 | 0.020 | 0.030 | 0.006 | 0.120 | 0.001 | 265 | 15.6 |
| 3.6 | 0.005 | 0.073 | 0.000 | 0.032 | 0.018 | 0.039 | 0.007 | 0.136 | 0.001 | 302 | 17.8 |
| 3.8 | 0.005 | 0.070 | 0.000 | 0.041 | 0.012 | 0.039 | 0.007 | 0.128 | 0.001 | 295 | 17.4 |
| 4.0 | 0.003 | 0.059 | 0.000 | 0.038 | 0.007 | 0.031 | 0.005 | 0.097 | 0.001 | 247 | 14.6 |
| 4.2 | 0.002 | 0.042 | 0.000 | 0.029 | 0.004 | 0.020 | 0.003 | 0.066 | 0.000 | 184 | 10.9 |
| 4.4 | 0.001 | 0.030 | 0.000 | 0.022 | 0.002 | 0.013 | 0.002 | 0.046 | 0.000 | 128 | 7.59 |
| 4.6 | 0.001 | 0.019 | 0.000 | 0.016 | 0.001 | 0.008 | 0.001 | 0.030 | 0.000 | 81.9 | 4.89 |
| 4.8 | 0.000 | 0.009 | 0.000 | 0.008 | 0.000 | 0.004 | 0.000 | 0.016 | 0.000 | 44.9 | 2.7 |
| 5.0 | 0.000 | 0.002 | 0.000 | 0.002 | 0.000 | 0.001 | 0.000 | 0.004 | 0.000 | 18.7 | 1.13 |
| 5.2 | 0.000 | 0.000 | 0.000 | 0.000 | 0.000 | 0.000 | 0.000 | 0.000 | 0.000 | 5.32 | 0.322 |
| 8.8 | 0.001 | 0.000 | 0.000 | 0.000 | 0.000 | 0.000 | 0.000 | 0.000 | 0.000 | 22.9 | 1.53 |
| 9.0 | 0.030 | 0.000 | 0.000 | 0.000 | 0.001 | 0.001 | 0.000 | 0.000 | 0.000 | 85.8 | 5.73 |
| 9.2 | 0.188 | 0.000 | 0.000 | 0.001 | 0.005 | 0.007 | 0.001 | 0.000 | 0.000 | 190 | 12.7 |
| 9.4 | 0.307 | 0.000 | 0.000 | 0.004 | 0.008 | 0.011 | 0.005 | 0.000 | 0.000 | 262 | 17.6 |
| 9.6 | 0.232 | 0.000 | 0.000 | 0.005 | 0.007 | 0.007 | 0.012 | 0.000 | 0.000 | 243 | 16.4 |
| 9.8 | 0.133 | 0.000 | 0.000 | 0.004 | 0.004 | 0.002 | 0.014 | 0.000 | 0.000 | 162 | 11 |
| 10.0 | 0.038 | 0.000 | 0.000 | 0.001 | 0.001 | 0.000 | 0.005 | 0.000 | 0.000 | 78.4 | 5.37 |
| 10.2 | 0.003 | 0.000 | 0.000 | 0.000 | 0.000 | 0.000 | 0.001 | 0.000 | 0.000 | 40 | 2.86 |
| 10.4 | 0.000 | 0.000 | 0.000 | 0.000 | 0.000 | 0.000 | 0.010 | 0.000 | 0.000 | 89.3 | 6.74 |
| 10.6 | 0.000 | 0.000 | 0.000 | 0.001 | 0.003 | 0.004 | 0.169 | 0.000 | 0.000 | 259 | 19.7 |
| 10.8 | 0.002 | 0.000 | 0.000 | 0.003 | 0.012 | 0.015 | 0.633 | 0.000 | 0.000 | 465 | 35.3 |
| 11.0 | 0.005 | 0.000 | 0.000 | 0.006 | 0.012 | 0.014 | 0.670 | 0.001 | 0.000 | 513 | 39 |
| 11.2 | 0.006 | 0.000 | 0.000 | 0.006 | 0.007 | 0.004 | 0.344 | 0.001 | 0.000 | 379 | 28.9 |
| 11.4 | 0.003 | 0.000 | 0.000 | 0.005 | 0.003 | 0.001 | 0.162 | 0.000 | 0.000 | 218 | 16.7 |
| 11.6 | 0.002 | 0.000 | 0.000 | 0.004 | 0.001 | 0.000 | 0.102 | 0.000 | 0.000 | 119 | 9.14 |
| 11.8 | 0.001 | 0.000 | 0.000 | 0.003 | 0.001 | 0.000 | 0.059 | 0.000 | 0.000 | 63.6 | 4.89 |
| 12.0 | 0.000 | 0.000 | 0.000 | 0.001 | 0.000 | 0.000 | 0.015 | 0.000 | 0.000 | 27.7 | 2.13 |
| 12.2 | 0.000 | 0.000 | 0.000 | 0.000 | 0.000 | 0.000 | 0.001 | 0.000 | 0.000 | 8.21 | 0.634 |
| 22.2 | 0.000 | 0.000 | 0.000 | 0.000 | 0.000 | 0.000 | 0.000 | 0.000 | 0.068 | 3960 | 162 |
| 22.4 | 0.000 | 0.000 | 0.000 | 0.000 | 0.004 | 0.000 | 0.000 | 0.000 | 1.714 | 12400 | 503 |
| 22.6 | 0.000 | 0.000 | 0.000 | 0.000 | 0.020 | 0.001 | 0.000 | 0.000 | 7.603 | 20900 | 852 |
| 22.8 | 0.000 | 0.000 | 0.000 | 0.000 | 0.019 | 0.001 | 0.000 | 0.000 | 5.981 | 19200 | 783 |
| 23.0 | 0.000 | 0.000 | 0.000 | 0.000 | 0.003 | 0.000 | 0.000 | 0.000 | 0.839 | 9590 | 391 |
| 23.2 | 0.000 | 0.000 | 0.000 | 0.000 | 0.000 | 0.000 | 0.000 | 0.000 | 0.021 | 2600 | 106 |
| 25.8 | 0.000 | 0.000 | 0.000 | 0.000 | 0.007 | 0.000 | 0.000 | 0.000 | 0.000 | 770 | 47.1 |
| 26.0 | 0.000 | 0.000 | 0.001 | 0.000 | 0.409 | 0.000 | 0.000 | 0.000 | 0.001 | 3200 | 196 |
| 26.2 | 0.001 | 0.001 | 0.007 | 0.000 | 4.094 | 0.000 | 0.001 | 0.001 | 0.011 | 7230 | 442 |
| 26.4 | 0.001 | 0.001 | 0.010 | 0.000 | 7.323 | 0.000 | 0.003 | 0.002 | 0.020 | 8880 | 543 |
| 26.6 | 0.000 | 0.000 | 0.002 | 0.000 | 2.343 | 0.000 | 0.001 | 0.001 | 0.007 | 5930 | 363 |
| 26.8 | 0.000 | 0.000 | 0.000 | 0.000 | 0.134 | 0.000 | 0.000 | 0.000 | 0.000 | 2150 | 132 |
| 27.0 | 0.000 | 0.000 | 0.000 | 0.000 | 0.001 | 0.000 | 0.000 | 0.000 | 0.000 | 425 | 26 |
| 28.4 | 0.000 | 0.000 | 0.005 | 0.000 | 0.000 | 0.000 | 0.000 | 0.000 | 0.000 | 1030 | 14.3 |
| 28.6 | 0.000 | 0.000 | 0.281 | 0.000 | 0.000 | 0.000 | 0.000 | 0.000 | 0.000 | 4140 | 57.2 |
| 28.8 | 0.000 | 0.000 | 2.555 | 0.000 | 0.004 | 0.000 | 0.000 | 0.000 | 0.000 | 9030 | 125 |
| 29.0 | 0.000 | 0.000 | 4.123 | 0.000 | 0.009 | 0.000 | 0.000 | 0.000 | 0.000 | 10700 | 148 |
| 29.2 | 0.000 | 0.000 | 1.189 | 0.000 | 0.003 | 0.000 | 0.000 | 0.000 | 0.000 | 6890 | 95.2 |
| 29.4 | 0.000 | 0.000 | 0.061 | 0.000 | 0.000 | 0.000 | 0.000 | 0.000 | 0.000 | 2410 | 33.4 |
| 29.6 | 0.000 | 0.000 | 0.001 | 0.000 | 0.000 | 0.000 | 0.000 | 0.000 | 0.000 | 459 | 6.36 |

The peaks at 1.5 keV are below. A peak's place in LAK is the energy that has the same share of the electrons above it.

| Phase | Binding energy (eV) | In LAK (eV) | Height (b/eV per atom) | Made of |
| --- | --- | --- | --- | --- |
| Er3Bi2Sb | 2.0 ± <0.1 | 2.0 | 754 | Bi p 34%, Er d 33%, Sb p 22% |
| Er3Bi2Sb | 3.7 ± 0.1 | 3.8 | 305 | Bi p 36%, Sb p 22%, Er d 13%, Er s 13% |
| Er3Bi2Sb | 9.5 ± 0.1 | 9.6 | 264 | Sb s 87% |
| Er3Bi2Sb | 10.9 ± 0.2 | 11.1 | 517 | Bi s 92% |
| Er3Bi2Sb | 22.7 ± 0.4 | 23.1 | 21600 | Bi d 100% |
| Er3Bi2Sb | 26.4 ± <0.1 | 26.4 | 8880 | Er p 99% |
| Er3Bi2Sb | 29.0 ± 0.5 | 29.5 | 10700 | Sb d 100% |

## Bi, a competing phase

In r²SCAN, on a 10×11×9 mesh, the Fermi level is at 2.8356 eV. The settings and the last cycles are below, and then, as a sample of VASP's projections, those of the highest filled band at the first k-point. The atoms are 2 Bi, in that order.

```
ENCUT = 500
ISMEAR = 0
SIGMA = 0.1
METAGGA = R2SCAN
LORBIT = 1
RWIGS = 1.45

       N       E                     dE             d eps       ncg     rms          rms(c)
DAV:   5    -0.116766371848E+03   -0.18640E-04   -0.37073E-05 30944   0.769E-02    0.441E-03
DAV:   6    -0.116766373123E+03   -0.12756E-05   -0.12074E-06 23328   0.194E-02
   1 F= -.11676637E+03 E0= -.11676604E+03  d E =-.656916E-03

band    17 # energy    1.49291120 # occ.  2.00000000
ion      s     py     pz     px    dxy    dyz    dz2    dxz  x2-y2  fy3x2   fxyz   fyz2    fz3   fxz2   fzx2    fx3    tot
    1  0.000  0.195  0.000  0.070  0.001  0.001  0.000  0.000  0.002  0.000  0.001  0.001  0.000  0.000  0.003  0.000  0.273
    2  0.000  0.195  0.000  0.070  0.001  0.001  0.000  0.000  0.002  0.000  0.001  0.001  0.000  0.000  0.003  0.000  0.273
tot    0.000  0.389  0.000  0.140  0.001  0.002  0.000  0.001  0.003  0.000  0.002  0.001  0.000  0.000  0.006  0.000  0.546
```

In LAK, on a 10×11×9 mesh, the Fermi level is at 3.2810 eV. The settings and the last cycles are below, and then, as a sample of VASP's projections, those of the highest filled band at the first k-point. The atoms are 2 Bi, in that order.

```
ENCUT = 500
ISMEAR = 0
SIGMA = 0.1
METAGGA = LAK
LORBIT = 1
RWIGS = 1.45

       N       E                     dE             d eps       ncg     rms          rms(c)
DAV:   7     0.107523058643E+03   -0.77820E-05   -0.94397E-06 25624   0.282E-02    0.219E-03
DAV:   8     0.107523060060E+03    0.14164E-05   -0.11290E-06 22864   0.192E-02
   1 F= 0.10752306E+03 E0= 0.10752334E+03  d E =-.562748E-03

band    17 # energy    1.81997857 # occ.  2.00000000
ion      s     py     pz     px    dxy    dyz    dz2    dxz  x2-y2  fy3x2   fxyz   fyz2    fz3   fxz2   fzx2    fx3    tot
    1  0.000  0.092  0.000  0.173  0.001  0.000  0.000  0.001  0.001  0.000  0.003  0.000  0.000  0.001  0.001  0.000  0.273
    2  0.000  0.092  0.000  0.173  0.001  0.000  0.000  0.001  0.001  0.000  0.003  0.000  0.000  0.001  0.001  0.000  0.273
tot    0.000  0.183  0.000  0.346  0.003  0.001  0.000  0.001  0.002  0.000  0.005  0.001  0.000  0.001  0.003  0.000  0.546
```

The filled states of r²SCAN, per eV and atom, summed from VASP's projections with a Gaussian of standard deviation 0.15 eV, and the two spectra in barns per eV and atom, are below. Rows with next to no filled states are left out.

| Binding energy (eV) | Bi s | Bi p | Bi d | At 1.5 keV | At 6 keV |
| --- | --- | --- | --- | --- | --- |
| -0.2 | 0.001 | 0.004 | 0.000 | 19.9 | 1.37 |
| 0.0 | 0.006 | 0.032 | 0.002 | 58.5 | 4.02 |
| 0.2 | 0.015 | 0.097 | 0.004 | 119 | 8.23 |
| 0.4 | 0.022 | 0.162 | 0.007 | 187 | 12.9 |
| 0.6 | 0.024 | 0.207 | 0.008 | 250 | 17.2 |
| 0.8 | 0.028 | 0.274 | 0.011 | 308 | 21.2 |
| 1.0 | 0.029 | 0.319 | 0.012 | 350 | 24.1 |
| 1.2 | 0.026 | 0.323 | 0.012 | 378 | 26.1 |
| 1.4 | 0.027 | 0.366 | 0.013 | 404 | 28 |
| 1.6 | 0.027 | 0.398 | 0.013 | 423 | 29.3 |
| 1.8 | 0.025 | 0.385 | 0.013 | 423 | 29.4 |
| 2.0 | 0.024 | 0.379 | 0.012 | 411 | 28.6 |
| 2.2 | 0.021 | 0.359 | 0.011 | 396 | 27.5 |
| 2.4 | 0.019 | 0.354 | 0.010 | 383 | 26.7 |
| 2.6 | 0.017 | 0.352 | 0.009 | 375 | 26.3 |
| 2.8 | 0.015 | 0.356 | 0.009 | 367 | 25.7 |
| 3.0 | 0.015 | 0.347 | 0.008 | 348 | 24.4 |
| 3.2 | 0.012 | 0.303 | 0.007 | 314 | 22.1 |
| 3.4 | 0.009 | 0.266 | 0.006 | 272 | 19.1 |
| 3.6 | 0.007 | 0.214 | 0.005 | 233 | 16.4 |
| 3.8 | 0.007 | 0.197 | 0.004 | 205 | 14.5 |
| 4.0 | 0.006 | 0.186 | 0.003 | 183 | 13 |
| 4.2 | 0.004 | 0.160 | 0.002 | 159 | 11.3 |
| 4.4 | 0.003 | 0.142 | 0.002 | 131 | 9.39 |
| 4.6 | 0.003 | 0.104 | 0.001 | 95 | 6.83 |
| 4.8 | 0.002 | 0.051 | 0.000 | 54.6 | 3.95 |
| 5.0 | 0.000 | 0.011 | 0.000 | 22.6 | 1.64 |
| 5.2 | 0.000 | 0.001 | 0.000 | 6.15 | 0.447 |
| 7.6 | 0.004 | 0.000 | 0.000 | 8.21 | 0.639 |
| 7.8 | 0.020 | 0.000 | 0.000 | 19.4 | 1.51 |
| 8.0 | 0.036 | 0.001 | 0.000 | 33.8 | 2.62 |
| 8.2 | 0.050 | 0.001 | 0.000 | 50.4 | 3.91 |
| 8.4 | 0.079 | 0.002 | 0.000 | 67.7 | 5.25 |
| 8.6 | 0.080 | 0.002 | 0.000 | 85.2 | 6.59 |
| 8.8 | 0.110 | 0.004 | 0.000 | 108 | 8.36 |
| 9.0 | 0.147 | 0.005 | 0.001 | 136 | 10.5 |
| 9.2 | 0.157 | 0.005 | 0.001 | 168 | 12.9 |
| 9.4 | 0.214 | 0.007 | 0.001 | 214 | 16.5 |
| 9.6 | 0.279 | 0.009 | 0.002 | 278 | 21.3 |
| 9.8 | 0.350 | 0.011 | 0.003 | 352 | 26.9 |
| 10.0 | 0.462 | 0.015 | 0.004 | 419 | 32 |
| 10.2 | 0.495 | 0.016 | 0.004 | 440 | 33.6 |
| 10.4 | 0.419 | 0.014 | 0.004 | 401 | 30.6 |
| 10.6 | 0.339 | 0.012 | 0.003 | 325 | 24.8 |
| 10.8 | 0.241 | 0.009 | 0.002 | 238 | 18.2 |
| 11.0 | 0.121 | 0.004 | 0.001 | 177 | 13.5 |
| 11.2 | 0.134 | 0.004 | 0.001 | 194 | 14.8 |
| 11.4 | 0.289 | 0.008 | 0.003 | 289 | 22 |
| 11.6 | 0.462 | 0.013 | 0.005 | 386 | 29.5 |
| 11.8 | 0.464 | 0.012 | 0.004 | 415 | 31.7 |
| 12.0 | 0.390 | 0.011 | 0.003 | 382 | 29.2 |
| 12.2 | 0.340 | 0.010 | 0.002 | 332 | 25.5 |
| 12.4 | 0.296 | 0.008 | 0.001 | 285 | 21.9 |
| 12.6 | 0.256 | 0.006 | 0.001 | 240 | 18.5 |
| 12.8 | 0.200 | 0.004 | 0.001 | 197 | 15.2 |
| 13.0 | 0.169 | 0.003 | 0.000 | 158 | 12.2 |
| 13.2 | 0.130 | 0.002 | 0.000 | 121 | 9.37 |
| 13.4 | 0.092 | 0.001 | 0.000 | 82.4 | 6.4 |
| 13.6 | 0.042 | 0.000 | 0.000 | 45.3 | 3.52 |
| 13.8 | 0.008 | 0.000 | 0.000 | 17.9 | 1.4 |
| 22.6 | 0.000 | 0.000 | 0.001 | 745 | 30.3 |
| 22.8 | 0.000 | 0.000 | 0.064 | 4930 | 201 |
| 23.0 | 0.000 | 0.000 | 1.627 | 19000 | 775 |
| 23.2 | 0.001 | 0.001 | 10.484 | 43300 | 1770 |
| 23.4 | 0.003 | 0.001 | 20.011 | 59100 | 2410 |
| 23.6 | 0.002 | 0.002 | 13.212 | 48800 | 1990 |
| 23.8 | 0.000 | 0.001 | 3.212 | 24600 | 1000 |
| 24.0 | 0.000 | 0.000 | 0.233 | 7550 | 308 |
| 24.2 | 0.000 | 0.000 | 0.004 | 1390 | 56.7 |

The peaks at 1.5 keV are below. A peak's place in LAK is the energy that has the same share of the electrons above it.

| Phase | Binding energy (eV) | In LAK (eV) | Height (b/eV per atom) | Made of |
| --- | --- | --- | --- | --- |
| Bi | 1.7 ± 0.1 | 1.8 | 425 | Bi p 82%, Bi d 13% |
| Bi | 10.2 ± 0.2 | 10.4 | 440 | Bi s 93% |
| Bi | 11.8 ± 0.3 | 12.1 | 415 | Bi s 93% |
| Bi | 23.4 ± 0.3 | 23.7 | 59100 | Bi d 100% |

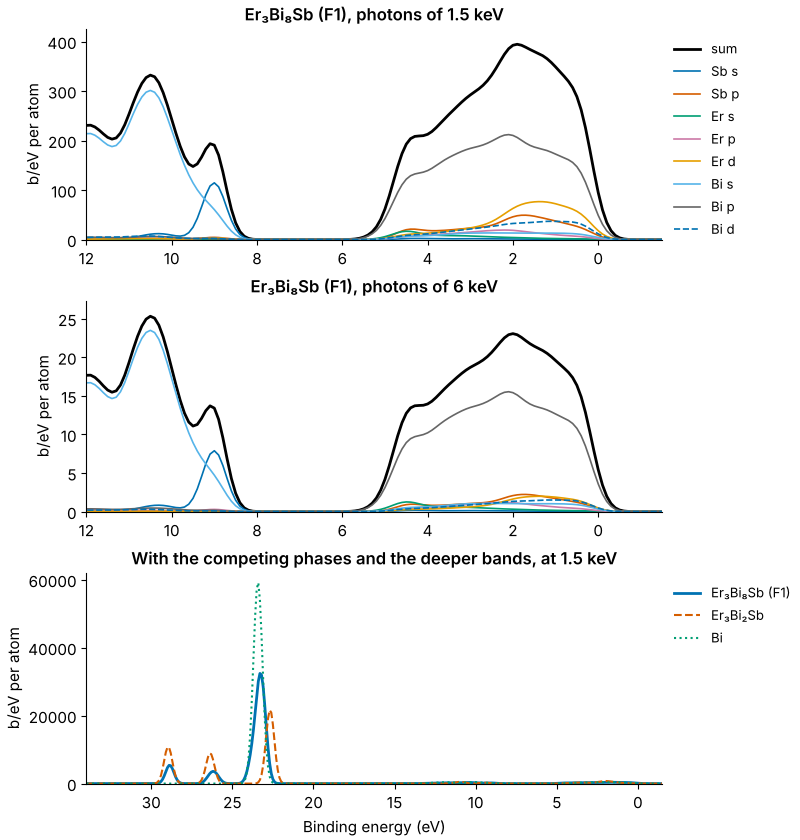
The valence photoemission of Er3Bi8Sb (F1) in r²SCAN without spin–orbit coupling, by orbital at two photon energies, and beside its competing phases. Each crystal's energies are counted from its own valence top, or Fermi level if it has no gap, and lines are drawn 0.6 eV wide. The first two panels are scaled to the upper band, so a deeper peak may run off them.

## Wall times

Each is the whole time from the start to the converged result. Like runs can differ several times over from one machine to another.

```
VASP, r²SCAN, valence states, Er3Bi8Sb (F1-1), 24 atoms, 500 eV, 9×4×3 k-points: 27.6 min on 16 virtual CPU cores (AMD EPYC)
VASP, LAK, valence states, Er3Bi8Sb (F1-1), 24 atoms, 500 eV, 9×4×3 k-points: 39.7 min on 16 virtual CPU cores (AMD EPYC)
VASP, r²SCAN, valence states, Er3Bi2Sb, 6 atoms, 500 eV, 10×10×4 k-points: 0.92 min on 16 virtual CPU cores (Intel(R) Xeon(R) Processor)
VASP, LAK, valence states, Er3Bi2Sb, 6 atoms, 500 eV, 10×10×4 k-points: 1.5 min on 16 virtual CPU cores (AMD EPYC)
VASP, r²SCAN, valence states, Bi, 2 atoms, 500 eV, 10×11×9 k-points: 1.9 min on 16 virtual CPU cores (AMD EPYC)
VASP, LAK, valence states, Bi, 2 atoms, 500 eV, 10×11×9 k-points: 1.1 min on 16 virtual CPU cores (AMD EPYC)
```
